# The melt: density, structure, diffusion and viscosity: YbUCr2Se6, polymorph F2

The nominal charges in YbUCr2Se6 are Yb +3, U +3, Cr +3 and Se -2.

Classical molecular dynamics of the melt in the open learned potential PET-OMat (pet-omat-s v1.0.0), which learned PBE and PBE+U, with diffusion from mean squared displacements and viscosity from the Green–Kubo relation. A melt has no memory of a polymorph, so this holds for the composition. The box holds 160 atoms for 41 ps, so the melt cannot part into two liquids or lose a gas as a real one might, and diffusion in so small a box is somewhat too slow. The nuclei are classical, and the potential has no explicit electrons. PET-OMat has no spin–orbit coupling, and no bar covers that. The atomic mass is taken as 238 for U, and the heat and damage of radioactive decay are left out.

A box of 160 atoms was melted at 2070 K and drawn out into a cube. Copies were run at 1.05, 1.2 and 1.35 times 1360 K, a working value that was set from the runs on polymorph F2 and is not a melting point. Each settled for 6 ps and was measured for 10 ps at zero pressure, and then ran for 25 ps at its mean volume with a weak thermostat. The time step was 3 fs.

A run is left out if it swelled to over 2.5 times the volume of the crystal at rest, as when something boils off, or if its volume drifted steadily by over 6% from the first three tenths of the measured stretch to the last three. So is any run hotter than one that swelled.

| T (K) | Volume over the crystal's | Drift (%) | Kept |
| --- | --- | --- | --- |
| 1430 | 1.35 ± 0.02 | 2.9 | yes |
| 1630 | 1.36 ± 0.01 | 0.6 | yes |
| 1840 | 1.38 ± 0.02 | -1.1 | yes |

## Density and heat capacity

The enthalpy is measured from the crystal at rest, whose volume is 21.51 Å³ per atom. Errors are from five blocks, and are doubled, since a melt's blocks are correlated. The density is 1.66054 × 98.890/V, where 98.890 is the mean atomic mass.

| T set (K) | T found (K) | Enthalpy (meV/atom) | V (Å³/atom) | Density (g/cm³) |
| --- | --- | --- | --- | --- |
| 1430 | 1466 | 592.4 ± 4.3 | 29.15 ± 0.42 | 5.634 ± 0.081 |
| 1630 | 1689 | 688.4 ± 8.8 | 29.29 ± 0.22 | 5.606 ± 0.042 |
| 1840 | 1875 | 746.2 ± 17.0 | 29.70 ± 0.34 | 5.529 ± 0.063 |

A melt that is still settling, or boiling, shows a drift. These are successive tenths of each measured stretch, as the enthalpy and V.

| Tenth | 1430 K | 1630 K | 1840 K |
| --- | --- | --- | --- |
| 1 | 594.7, 28.41 | 700.5, 29.31 | 767.8, 30.43 |
| 2 | 581.4, 28.20 | 702.5, 28.82 | 755.3, 29.54 |
| 3 | 585.5, 29.16 | 687.3, 29.36 | 765.4, 29.32 |
| 4 | 595.1, 29.49 | 690.1, 29.78 | 754.2, 29.93 |
| 5 | 591.2, 29.34 | 690.2, 29.48 | 709.0, 29.85 |
| 6 | 588.7, 29.44 | 678.7, 28.95 | 719.5, 30.25 |
| 7 | 598.1, 29.20 | 689.1, 29.17 | 723.4, 29.56 |
| 8 | 589.5, 29.55 | 696.6, 29.09 | 752.3, 29.94 |
| 9 | 591.8, 29.63 | 675.4, 29.30 | 759.5, 29.06 |
| 10 | 601.2, 29.06 | 676.2, 29.57 | 757.0, 29.28 |

A straight line's slope is Σ (T − T̄) y / Σ (T − T̄)², with the temperatures found, and its error is from the points' errors or their scatter, whichever is larger. With y = ln V the expansion is 3.79/83869 = 45 ± 45 × 10⁻⁶/K, and with y the enthalpy the heat capacity is 31684/83869 = 0.3778 meV/K per atom, or 4.38 ± 0.48 k.

## Structure

g(r) is the density of one element's atoms at a distance r from another's, over their mean density. It was gathered in steps of 0.05 Å, and is printed in steps of 0.1 Å from the first that isn't empty.

At 1430 K:

| r (Å) | Cr–Cr | Cr–Se | Cr–Yb | Cr–U | Se–Se | Se–Yb | Se–U | Yb–Yb | Yb–U | U–U |
| --- | --- | --- | --- | --- | --- | --- | --- | --- | --- | --- |
| 2.05 | 0 | 0.01 | 0 | 0.11 | 0 | 0 | 0 | 0 | 0 | 0 |
| 2.15 | 0.05 | 0.31 | 0 | 0.03 | 0 | 0 | 0 | 0 | 0 | 0 |
| 2.25 | 0 | 1.61 | 0 | 0.02 | 0 | 0 | 0 | 0 | 0 | 0 |
| 2.35 | 0.06 | 3.85 | 0 | 0.02 | 0.01 | 0.04 | 0.01 | 0 | 0 | 0 |
| 2.45 | 0.09 | 5.38 | 0 | 0.04 | 0 | 0.62 | 0.22 | 0 | 0 | 0 |
| 2.55 | 0.19 | 5.12 | 0 | 0 | 0.01 | 1.87 | 1.37 | 0 | 0 | 0 |
| 2.65 | 0.44 | 3.86 | 0 | 0.02 | 0.04 | 3.80 | 3.08 | 0 | 0 | 0 |
| 2.75 | 0.69 | 2.50 | 0.03 | 0.04 | 0.05 | 4.77 | 5.27 | 0 | 0 | 0 |
| 2.85 | 0.79 | 1.67 | 0.08 | 0.15 | 0.11 | 4.55 | 5.27 | 0 | 0 | 0.06 |
| 2.95 | 1.08 | 1.02 | 0.21 | 0.17 | 0.24 | 3.59 | 4.41 | 0 | 0 | 0.05 |
| 3.05 | 1.29 | 0.69 | 0.43 | 0.57 | 0.41 | 2.57 | 3.29 | 0 | 0 | 0.05 |
| 3.15 | 1.64 | 0.55 | 0.80 | 0.71 | 0.70 | 1.79 | 2.30 | 0 | 0 | 0.04 |
| 3.25 | 1.52 | 0.38 | 1.05 | 0.92 | 1.00 | 1.20 | 1.52 | 0.04 | 0.02 | 0.08 |
| 3.35 | 1.40 | 0.39 | 1.45 | 1.27 | 1.39 | 0.74 | 1.04 | 0.12 | 0.16 | 0.16 |
| 3.45 | 1.42 | 0.32 | 1.75 | 1.38 | 1.75 | 0.57 | 0.64 | 0.15 | 0.19 | 0.19 |
| 3.55 | 1.20 | 0.31 | 1.62 | 1.95 | 1.96 | 0.44 | 0.44 | 0.29 | 0.43 | 0.75 |
| 3.65 | 1.46 | 0.32 | 1.78 | 1.83 | 2.03 | 0.38 | 0.39 | 0.71 | 0.68 | 0.64 |
| 3.75 | 1.37 | 0.34 | 1.91 | 1.97 | 2.05 | 0.44 | 0.28 | 1.19 | 0.95 | 1.10 |
| 3.85 | 1.19 | 0.35 | 1.79 | 1.94 | 2.02 | 0.40 | 0.27 | 1.01 | 1.36 | 1.56 |
| 3.95 | 1.06 | 0.39 | 1.77 | 1.60 | 1.84 | 0.34 | 0.26 | 1.57 | 1.58 | 1.16 |
| 4.05 | 1.00 | 0.46 | 1.59 | 1.37 | 1.67 | 0.38 | 0.24 | 1.24 | 1.60 | 1.63 |
| 4.15 | 0.97 | 0.53 | 1.37 | 1.49 | 1.46 | 0.36 | 0.30 | 1.74 | 1.86 | 1.97 |
| 4.25 | 0.93 | 0.56 | 1.39 | 1.35 | 1.31 | 0.39 | 0.34 | 1.40 | 2.15 | 2.11 |
| 4.35 | 0.85 | 0.61 | 1.35 | 1.07 | 1.15 | 0.53 | 0.34 | 1.48 | 1.87 | 1.63 |
| 4.45 | 1.18 | 0.68 | 1.12 | 1.11 | 1.01 | 0.53 | 0.36 | 1.56 | 1.78 | 1.86 |
| 4.55 | 1.01 | 0.78 | 1.13 | 1.06 | 0.96 | 0.54 | 0.44 | 1.43 | 1.57 | 1.73 |
| 4.65 | 0.91 | 0.81 | 1.17 | 1.06 | 0.86 | 0.56 | 0.53 | 0.92 | 1.31 | 1.61 |
| 4.75 | 1.02 | 0.88 | 1.17 | 1.02 | 0.86 | 0.72 | 0.58 | 1.24 | 1.53 | 1.21 |
| 4.85 | 0.91 | 0.96 | 1.15 | 1.00 | 0.85 | 0.77 | 0.69 | 1.15 | 1.38 | 1.19 |
| 4.95 | 0.84 | 1.05 | 1.23 | 1.10 | 0.82 | 0.87 | 0.74 | 1.33 | 1.26 | 1.11 |
| 5.05 | 0.84 | 1.13 | 1.15 | 1.16 | 0.81 | 0.88 | 0.86 | 1.40 | 1.07 | 1.14 |
| 5.15 | 0.74 | 1.19 | 1.14 | 1.17 | 0.82 | 1.02 | 0.93 | 1.20 | 1.16 | 0.97 |
| 5.25 | 0.72 | 1.28 | 0.83 | 0.84 | 0.84 | 1.00 | 1.03 | 1.30 | 1.28 | 0.86 |
| 5.35 | 0.76 | 1.29 | 0.87 | 1.01 | 0.84 | 1.05 | 1.17 | 1.25 | 1.05 | 0.87 |
| 5.45 | 0.68 | 1.36 | 0.81 | 1.03 | 0.86 | 1.16 | 1.21 | 1.33 | 1.10 | 0.87 |
| 5.55 | 0.66 | 1.35 | 0.76 | 0.86 | 0.83 | 1.24 | 1.24 | 0.97 | 1.07 | 1.02 |
| 5.65 | 0.64 | 1.33 | 0.71 | 0.71 | 0.89 | 1.30 | 1.28 | 1.06 | 1.02 | 1.01 |
| 5.75 | 0.69 | 1.33 | 0.67 | 0.64 | 0.82 | 1.24 | 1.42 | 0.78 | 0.87 | 0.77 |
| 5.85 | 0.74 | 1.29 | 0.64 | 0.58 | 0.80 | 1.36 | 1.36 | 0.72 | 0.71 | 0.69 |
| 5.95 | 0.56 | 1.26 | 0.56 | 0.65 | 0.79 | 1.36 | 1.34 | 0.61 | 0.75 | 0.61 |

At 1630 K:

| r (Å) | Cr–Cr | Cr–Se | Cr–Yb | Cr–U | Se–Se | Se–Yb | Se–U | Yb–Yb | Yb–U | U–U |
| --- | --- | --- | --- | --- | --- | --- | --- | --- | --- | --- |
| 1.95 | 0.03 | 0 | 0 | 0 | 0 | 0 | 0 | 0 | 0 | 0 |
| 2.05 | 0 | 0.04 | 0 | 0.08 | 0 | 0 | 0 | 0 | 0 | 0 |
| 2.15 | 0.03 | 0.48 | 0 | 0.05 | 0 | 0 | 0 | 0 | 0 | 0 |
| 2.25 | 0.02 | 1.86 | 0 | 0.02 | 0.01 | 0.01 | 0 | 0 | 0 | 0 |
| 2.35 | 0.04 | 3.76 | 0 | 0 | 0.01 | 0.12 | 0.01 | 0 | 0 | 0 |
| 2.45 | 0.25 | 4.84 | 0 | 0 | 0.02 | 0.63 | 0.36 | 0 | 0 | 0 |
| 2.55 | 0.25 | 4.74 | 0.02 | 0.02 | 0.02 | 2.12 | 1.65 | 0 | 0 | 0.07 |
| 2.65 | 0.41 | 3.58 | 0.03 | 0.11 | 0.04 | 3.58 | 3.34 | 0 | 0 | 0 |
| 2.75 | 0.75 | 2.46 | 0.09 | 0.13 | 0.08 | 4.70 | 4.88 | 0 | 0 | 0 |
| 2.85 | 1.04 | 1.71 | 0.17 | 0.21 | 0.17 | 4.25 | 5.11 | 0 | 0 | 0.11 |
| 2.95 | 1.36 | 1.15 | 0.25 | 0.35 | 0.30 | 3.40 | 4.08 | 0 | 0.03 | 0 |
| 3.05 | 1.28 | 0.80 | 0.54 | 0.57 | 0.50 | 2.37 | 3.00 | 0 | 0.02 | 0.10 |
| 3.15 | 1.40 | 0.55 | 0.82 | 0.81 | 0.79 | 1.60 | 2.03 | 0 | 0 | 0.05 |
| 3.25 | 1.68 | 0.49 | 0.91 | 1.13 | 1.11 | 1.22 | 1.47 | 0.13 | 0.04 | 0.22 |
| 3.35 | 1.57 | 0.41 | 1.23 | 1.36 | 1.30 | 0.80 | 0.99 | 0.16 | 0.14 | 0.20 |
| 3.45 | 1.50 | 0.36 | 1.47 | 1.74 | 1.61 | 0.69 | 0.78 | 0.31 | 0.28 | 0.50 |
| 3.55 | 1.53 | 0.38 | 1.48 | 1.72 | 1.88 | 0.62 | 0.54 | 0.87 | 0.41 | 0.32 |
| 3.65 | 1.43 | 0.41 | 1.53 | 1.79 | 1.93 | 0.45 | 0.47 | 1.26 | 0.44 | 0.55 |
| 3.75 | 1.30 | 0.44 | 1.49 | 1.68 | 1.96 | 0.40 | 0.39 | 1.33 | 0.84 | 0.90 |
| 3.85 | 1.34 | 0.41 | 1.61 | 1.68 | 1.81 | 0.41 | 0.28 | 1.50 | 1.09 | 0.89 |
| 3.95 | 1.20 | 0.46 | 1.47 | 1.57 | 1.74 | 0.38 | 0.28 | 1.72 | 1.36 | 1.49 |
| 4.05 | 1.29 | 0.53 | 1.42 | 1.67 | 1.63 | 0.38 | 0.30 | 1.86 | 1.60 | 1.05 |
| 4.15 | 1.05 | 0.58 | 1.46 | 1.09 | 1.44 | 0.45 | 0.30 | 1.88 | 1.58 | 1.40 |
| 4.25 | 0.98 | 0.59 | 1.22 | 1.49 | 1.34 | 0.39 | 0.36 | 1.71 | 1.72 | 1.39 |
| 4.35 | 1.02 | 0.67 | 1.11 | 1.04 | 1.17 | 0.43 | 0.33 | 1.76 | 1.57 | 1.44 |
| 4.45 | 1.06 | 0.77 | 1.29 | 1.14 | 1.11 | 0.51 | 0.42 | 1.56 | 1.75 | 1.50 |
| 4.55 | 1.06 | 0.75 | 1.09 | 1.08 | 1.01 | 0.58 | 0.41 | 1.76 | 1.61 | 1.43 |
| 4.65 | 1.08 | 0.84 | 1.14 | 1.08 | 0.89 | 0.62 | 0.55 | 1.41 | 1.45 | 1.39 |
| 4.75 | 0.96 | 0.91 | 0.99 | 0.94 | 0.86 | 0.67 | 0.65 | 1.31 | 1.29 | 1.55 |
| 4.85 | 1.05 | 0.95 | 0.96 | 1.04 | 0.85 | 0.76 | 0.68 | 1.14 | 1.27 | 1.36 |
| 4.95 | 0.89 | 1.07 | 1.06 | 1.17 | 0.82 | 0.80 | 0.75 | 1.32 | 1.36 | 1.37 |
| 5.05 | 0.80 | 1.12 | 0.96 | 1.13 | 0.87 | 0.84 | 0.83 | 1.38 | 1.02 | 1.05 |
| 5.15 | 0.94 | 1.19 | 0.87 | 1.04 | 0.85 | 0.95 | 0.99 | 1.42 | 1.15 | 1.06 |
| 5.25 | 0.68 | 1.22 | 0.89 | 0.94 | 0.89 | 1.02 | 0.99 | 1.40 | 1.17 | 1.03 |
| 5.35 | 0.71 | 1.26 | 0.78 | 0.94 | 0.85 | 1.11 | 1.09 | 1.35 | 1.29 | 1.14 |
| 5.45 | 0.72 | 1.25 | 0.90 | 0.93 | 0.87 | 1.11 | 1.18 | 1.27 | 1.08 | 1.03 |
| 5.55 | 0.59 | 1.31 | 0.78 | 0.81 | 0.84 | 1.17 | 1.28 | 1.38 | 1.26 | 0.89 |
| 5.65 | 0.61 | 1.31 | 0.75 | 0.78 | 0.84 | 1.33 | 1.23 | 0.90 | 0.99 | 1.14 |
| 5.75 | 0.77 | 1.26 | 0.77 | 0.73 | 0.84 | 1.27 | 1.34 | 0.92 | 0.83 | 0.99 |
| 5.85 | 0.68 | 1.29 | 0.71 | 0.67 | 0.83 | 1.30 | 1.31 | 0.95 | 0.84 | 0.99 |
| 5.95 | 0.71 | 1.24 | 0.76 | 0.67 | 0.81 | 1.33 | 1.35 | 0.79 | 0.66 | 0.72 |

At 1840 K:

| r (Å) | Cr–Cr | Cr–Se | Cr–Yb | Cr–U | Se–Se | Se–Yb | Se–U | Yb–Yb | Yb–U | U–U |
| --- | --- | --- | --- | --- | --- | --- | --- | --- | --- | --- |
| 1.95 | 0.12 | 0 | 0 | 0.06 | 0 | 0 | 0 | 0 | 0 | 0 |
| 2.05 | 0.08 | 0.08 | 0 | 0.22 | 0 | 0 | 0 | 0 | 0 | 0 |
| 2.15 | 0.05 | 0.51 | 0 | 0.20 | 0 | 0 | 0 | 0 | 0 | 0 |
| 2.25 | 0.09 | 1.98 | 0 | 0.09 | 0.01 | 0.01 | 0 | 0 | 0 | 0 |
| 2.35 | 0.10 | 4.06 | 0 | 0.08 | 0.01 | 0.17 | 0.03 | 0 | 0 | 0 |
| 2.45 | 0.17 | 4.75 | 0 | 0.11 | 0.03 | 0.81 | 0.47 | 0 | 0 | 0 |
| 2.55 | 0.39 | 4.34 | 0 | 0.11 | 0.04 | 2.26 | 1.66 | 0 | 0 | 0 |
| 2.65 | 0.52 | 3.32 | 0.03 | 0.10 | 0.08 | 3.57 | 3.33 | 0 | 0 | 0 |
| 2.75 | 0.61 | 2.34 | 0.12 | 0.29 | 0.10 | 4.65 | 4.62 | 0 | 0 | 0 |
| 2.85 | 0.94 | 1.55 | 0.23 | 0.23 | 0.22 | 3.76 | 4.59 | 0 | 0 | 0 |
| 2.95 | 1.25 | 1.13 | 0.44 | 0.45 | 0.33 | 3.10 | 3.95 | 0 | 0 | 0.11 |
| 3.05 | 1.42 | 0.80 | 0.51 | 0.65 | 0.55 | 2.57 | 3.02 | 0 | 0 | 0 |
| 3.15 | 1.36 | 0.66 | 0.91 | 0.79 | 0.86 | 1.77 | 2.08 | 0.05 | 0.07 | 0.05 |
| 3.25 | 1.30 | 0.53 | 0.90 | 0.91 | 1.08 | 1.26 | 1.57 | 0.13 | 0.15 | 0.17 |
| 3.35 | 1.43 | 0.49 | 1.26 | 1.41 | 1.37 | 0.98 | 1.08 | 0.25 | 0.29 | 0.08 |
| 3.45 | 1.34 | 0.44 | 1.49 | 1.33 | 1.54 | 0.74 | 0.82 | 0.54 | 0.33 | 0.31 |
| 3.55 | 1.37 | 0.44 | 1.40 | 1.62 | 1.72 | 0.69 | 0.61 | 0.88 | 0.53 | 0.59 |
| 3.65 | 1.50 | 0.36 | 1.54 | 1.45 | 1.88 | 0.45 | 0.44 | 1.15 | 0.74 | 0.97 |
| 3.75 | 1.17 | 0.44 | 1.45 | 1.45 | 1.82 | 0.52 | 0.46 | 0.99 | 1.00 | 0.66 |
| 3.85 | 1.21 | 0.49 | 1.57 | 1.58 | 1.80 | 0.47 | 0.38 | 1.31 | 1.23 | 0.90 |
| 3.95 | 1.06 | 0.52 | 1.36 | 1.26 | 1.63 | 0.45 | 0.34 | 1.27 | 1.71 | 1.00 |
| 4.05 | 1.10 | 0.54 | 1.36 | 1.37 | 1.61 | 0.46 | 0.36 | 1.66 | 1.89 | 0.98 |
| 4.15 | 1.11 | 0.60 | 1.27 | 1.35 | 1.47 | 0.41 | 0.38 | 1.66 | 1.63 | 1.31 |
| 4.25 | 1.24 | 0.64 | 1.33 | 1.13 | 1.34 | 0.41 | 0.34 | 1.43 | 1.61 | 1.40 |
| 4.35 | 1.04 | 0.64 | 1.23 | 1.09 | 1.18 | 0.47 | 0.38 | 1.58 | 1.59 | 1.88 |
| 4.45 | 0.99 | 0.72 | 1.25 | 1.01 | 1.11 | 0.52 | 0.44 | 1.35 | 1.79 | 1.28 |
| 4.55 | 1.07 | 0.81 | 1.17 | 0.97 | 1.02 | 0.54 | 0.57 | 1.45 | 1.46 | 1.63 |
| 4.65 | 1.14 | 0.86 | 1.16 | 1.11 | 0.97 | 0.61 | 0.51 | 1.39 | 1.38 | 1.28 |
| 4.75 | 1.10 | 0.90 | 1.25 | 1.14 | 0.96 | 0.73 | 0.57 | 1.11 | 1.51 | 1.10 |
| 4.85 | 1.03 | 0.97 | 1.15 | 1.19 | 0.88 | 0.75 | 0.63 | 1.53 | 1.30 | 1.12 |
| 4.95 | 0.89 | 1.07 | 1.24 | 1.06 | 0.86 | 0.82 | 0.76 | 1.39 | 1.37 | 1.09 |
| 5.05 | 0.73 | 1.06 | 1.01 | 1.11 | 0.90 | 0.94 | 0.83 | 1.01 | 1.41 | 1.11 |
| 5.15 | 0.76 | 1.16 | 1.07 | 1.19 | 0.83 | 0.89 | 0.85 | 1.18 | 1.38 | 1.26 |
| 5.25 | 0.71 | 1.24 | 1.11 | 1.03 | 0.87 | 0.96 | 1.03 | 1.09 | 1.23 | 0.99 |
| 5.35 | 0.67 | 1.22 | 0.87 | 1.02 | 0.85 | 1.05 | 1.06 | 1.10 | 1.38 | 0.95 |
| 5.45 | 0.74 | 1.23 | 0.85 | 0.90 | 0.87 | 1.16 | 1.12 | 0.91 | 1.14 | 1.09 |
| 5.55 | 0.67 | 1.26 | 0.87 | 0.83 | 0.86 | 1.19 | 1.19 | 0.79 | 1.14 | 0.82 |
| 5.65 | 0.73 | 1.31 | 0.74 | 0.88 | 0.86 | 1.23 | 1.22 | 0.88 | 1.14 | 1.13 |
| 5.75 | 0.82 | 1.29 | 0.80 | 0.75 | 0.86 | 1.20 | 1.30 | 0.85 | 0.96 | 0.73 |
| 5.85 | 0.82 | 1.27 | 0.84 | 0.77 | 0.82 | 1.30 | 1.26 | 0.76 | 0.91 | 0.86 |
| 5.95 | 0.70 | 1.23 | 0.83 | 0.75 | 0.82 | 1.35 | 1.28 | 0.59 | 0.87 | 0.83 |

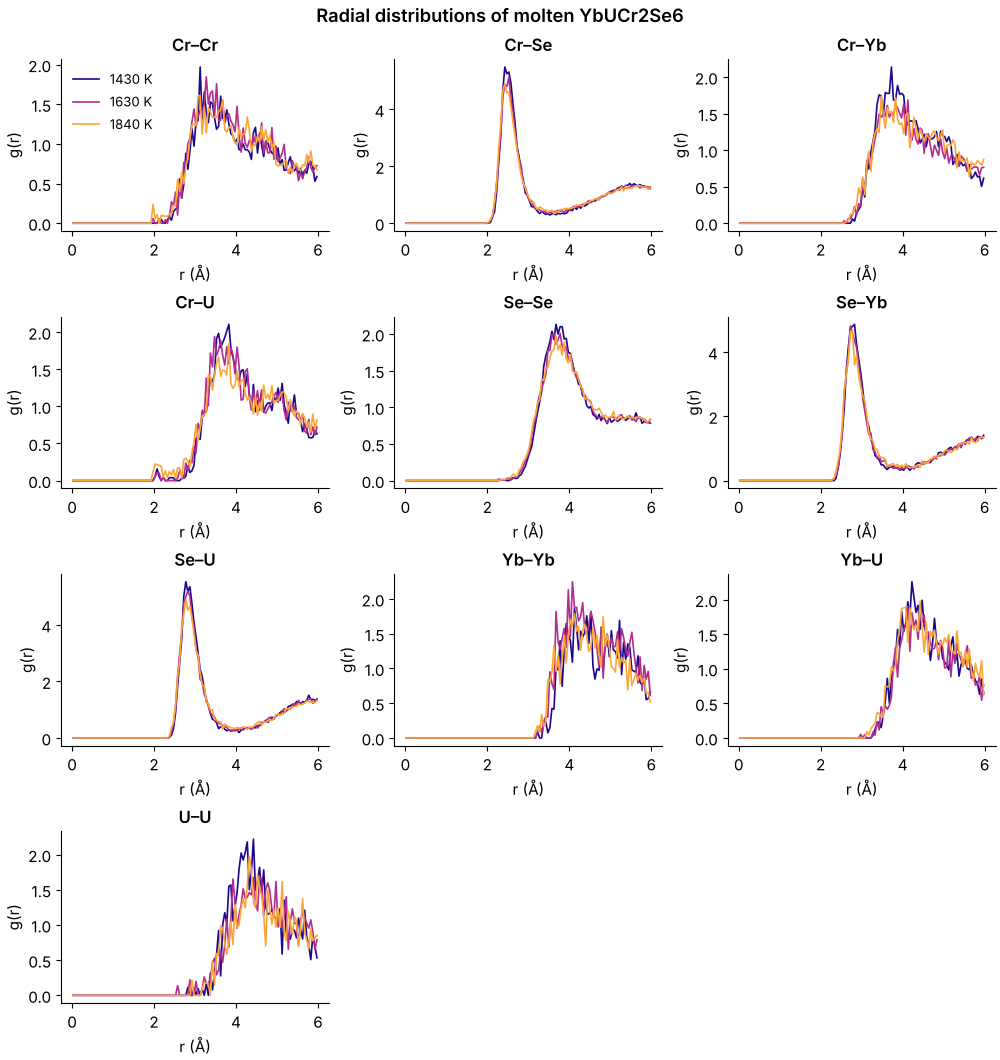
The radial distribution of each pair of elements in molten YbUCr2Se6, at 1430, 1630 and 1840 K.

The number of neighbours is the integral of 4πr²ρ g(r) out to the minimum after the first peak, on the finer steps. A peak under 0.8 doesn't count, and a pair is left out unless g(r), smoothed, then falls to under 1 and under 0.6 of the peak within the range gathered.

| T (K) | Pair | Peak (Å) | Height | Minimum (Å) | Of the second round the first | Of the first round the second |
| --- | --- | --- | --- | --- | --- | --- |
| 1430 | Cr–Cr | 3.12 | 2.0 | 5.60 | 4.39 | 4.39 |
| 1630 | Cr–Cr | 3.28 | 1.8 | 5.60 | 4.64 | 4.64 |
| 1840 | Cr–Cr | 3.08 | 1.6 | 5.35 | 4.04 | 4.04 |
| 1430 | Cr–Se | 2.43 | 5.5 | 3.55 | 4.94 | 1.65 |
| 1630 | Cr–Se | 2.53 | 5.1 | 3.50 | 4.82 | 1.61 |
| 1840 | Cr–Se | 2.43 | 4.9 | 3.65 | 4.91 | 1.64 |
| 1840 | Cr–Yb | 3.83 | 1.7 | 5.65 | 2.49 | 4.98 |
| 1430 | Cr–U | 3.83 | 2.1 | 5.85 | 2.77 | 5.55 |
| 1840 | Cr–U | 3.58 | 1.7 | 5.85 | 2.69 | 5.37 |
| 1430 | Se–Yb | 2.83 | 4.9 | 4.00 | 1.05 | 6.33 |
| 1630 | Se–Yb | 2.73 | 4.8 | 3.95 | 1.03 | 6.16 |
| 1840 | Se–Yb | 2.73 | 4.7 | 4.25 | 1.13 | 6.79 |
| 1430 | Se–U | 2.78 | 5.5 | 4.10 | 1.16 | 6.94 |
| 1630 | Se–U | 2.83 | 5.2 | 3.95 | 1.11 | 6.67 |
| 1840 | Se–U | 2.78 | 4.9 | 4.00 | 1.11 | 6.65 |
| 1430 | U–U | 4.28 | 2.2 | 5.85 | 2.71 | 2.71 |
| 1840 | U–U | 4.33 | 2.0 | 5.80 | 2.39 | 2.39 |

The same integral, out to about a covalent bond's length, shows bonds between elements that were given negative nominal charges, which those charges don't allow for. The crystal's are counted for as many atoms. All runs began from one melt, so any beyond the crystal's may have formed while that was made.

| T (K) | Pair | Within (Å) | Bonds in the box |
| --- | --- | --- | --- |
| crystal at rest | Se–Se | 2.75 | 0.0 |
| 1430 | Se–Se | 2.75 | 0.6 |
| 1630 | Se–Se | 2.75 | 1.1 |
| 1840 | Se–Se | 2.75 | 1.6 |

## Diffusion

The mean squared displacement of Cr, in Å²:

| Time (ps) | 1430 K | 1630 K | 1840 K |
| --- | --- | --- | --- |
| 0.1 | 0.36 | 0.42 | 0.49 |
| 0.2 | 0.72 | 0.89 | 1.08 |
| 0.3 | 1.00 | 1.27 | 1.61 |
| 0.5 | 1.42 | 1.86 | 2.48 |
| 0.8 | 1.92 | 2.63 | 3.76 |
| 1.1 | 2.38 | 3.38 | 4.93 |
| 1.7 | 3.27 | 4.90 | 7.22 |
| 2.5 | 4.47 | 6.96 | 10.45 |
| 3.8 | 6.15 | 10.20 | 16.03 |
| 5.0 | 7.79 | 13.03 | 21.36 |
| 6.2 | 9.30 | 15.69 | 25.94 |
| 7.5 | 10.94 | 18.49 | 30.99 |
| 8.8 | 12.86 | 21.49 | 35.70 |
| 10.0 | 14.56 | 23.96 | 40.44 |

The mean squared displacement of Se, in Å²:

| Time (ps) | 1430 K | 1630 K | 1840 K |
| --- | --- | --- | --- |
| 0.1 | 0.29 | 0.34 | 0.39 |
| 0.2 | 0.57 | 0.71 | 0.83 |
| 0.3 | 0.78 | 0.99 | 1.18 |
| 0.5 | 1.09 | 1.41 | 1.73 |
| 0.8 | 1.44 | 1.96 | 2.49 |
| 1.1 | 1.74 | 2.46 | 3.20 |
| 1.7 | 2.34 | 3.38 | 4.59 |
| 2.5 | 3.16 | 4.64 | 6.52 |
| 3.8 | 4.42 | 6.61 | 9.74 |
| 5.0 | 5.73 | 8.69 | 13.01 |
| 6.2 | 6.83 | 10.65 | 16.07 |
| 7.5 | 7.98 | 12.63 | 19.54 |
| 8.8 | 9.17 | 14.34 | 22.74 |
| 10.0 | 10.21 | 16.11 | 25.90 |

The mean squared displacement of Yb, in Å²:

| Time (ps) | 1430 K | 1630 K | 1840 K |
| --- | --- | --- | --- |
| 0.1 | 0.16 | 0.19 | 0.21 |
| 0.2 | 0.42 | 0.50 | 0.59 |
| 0.3 | 0.65 | 0.79 | 0.95 |
| 0.5 | 0.96 | 1.22 | 1.54 |
| 0.8 | 1.28 | 1.74 | 2.29 |
| 1.1 | 1.53 | 2.18 | 2.96 |
| 1.7 | 1.97 | 2.97 | 4.21 |
| 2.5 | 2.67 | 4.13 | 5.98 |
| 3.8 | 3.76 | 5.89 | 8.77 |
| 5.0 | 5.02 | 7.59 | 11.68 |
| 6.2 | 6.22 | 9.23 | 14.35 |
| 7.5 | 7.83 | 10.85 | 17.40 |
| 8.8 | 9.22 | 12.68 | 20.22 |
| 10.0 | 10.66 | 14.49 | 22.22 |

The mean squared displacement of U, in Å²:

| Time (ps) | 1430 K | 1630 K | 1840 K |
| --- | --- | --- | --- |
| 0.1 | 0.12 | 0.14 | 0.15 |
| 0.2 | 0.32 | 0.39 | 0.43 |
| 0.3 | 0.51 | 0.64 | 0.72 |
| 0.5 | 0.76 | 0.99 | 1.19 |
| 0.8 | 1.01 | 1.37 | 1.78 |
| 1.1 | 1.21 | 1.70 | 2.32 |
| 1.7 | 1.57 | 2.34 | 3.40 |
| 2.5 | 2.02 | 3.22 | 4.93 |
| 3.8 | 2.84 | 4.83 | 7.34 |
| 5.0 | 3.76 | 6.73 | 9.87 |
| 6.2 | 4.54 | 8.27 | 12.48 |
| 7.5 | 5.32 | 9.81 | 15.17 |
| 8.8 | 6.33 | 11.29 | 17.99 |
| 10.0 | 7.13 | 12.45 | 19.58 |

D is a sixth of the slope between a tenth and four tenths of the run, with an error from resampling the atoms. The table has it in 10⁻⁵ cm²/s, which is a tenth of an Å²/ps.

| Element | 1430 K | 1630 K | 1840 K |
| --- | --- | --- | --- |
| Cr | 2.22 ± 0.34 | 3.75 ± 0.47 | 6.59 ± 0.82 |
| Se | 1.56 ± 0.14 | 2.55 ± 0.15 | 4.30 ± 0.26 |
| Yb | 1.79 ± 0.35 | 2.27 ± 0.45 | 3.67 ± 0.32 |
| U | 1.13 ± 0.17 | 2.07 ± 0.43 | 3.35 ± 0.47 |

## Viscosity

The viscosity is V/kT times the integral of a shear stress's correlation with itself. Five independent shear stresses were followed, each in two halves of the run, and the error is the standard error of those ten. The table has the integral in mPa s against its upper limit.

| Limit (ps) | 1430 K | 1630 K | 1840 K |
| --- | --- | --- | --- |
| 0.2 | 1.77 ± 0.16 | 1.87 ± 0.17 | 1.55 ± 0.08 |
| 0.4 | 2.59 ± 0.30 | 2.49 ± 0.34 | 2.05 ± 0.17 |
| 0.6 | 3.08 ± 0.39 | 2.99 ± 0.51 | 2.31 ± 0.26 |
| 0.8 | 3.42 ± 0.49 | 3.57 ± 0.61 | 2.36 ± 0.32 |
| 1.0 | 3.58 ± 0.59 | 4.08 ± 0.71 | 2.40 ± 0.44 |
| 1.2 | 3.65 ± 0.68 | 4.39 ± 0.83 | 2.36 ± 0.54 |
| 1.4 | 3.85 ± 0.76 | 4.61 ± 0.89 | 2.41 ± 0.62 |
| 1.6 | 4.08 ± 0.84 | 4.92 ± 0.94 | 2.51 ± 0.73 |
| 1.8 | 4.17 ± 0.92 | 5.18 ± 0.94 | 2.57 ± 0.82 |
| 2.0 | 4.25 ± 0.93 | 5.24 ± 0.96 | 2.65 ± 0.91 |
| 2.2 | 4.29 ± 0.88 | 5.05 ± 0.98 | 2.91 ± 0.96 |
| 2.4 | 4.45 ± 0.85 | 5.05 ± 0.98 | 3.16 ± 1.01 |
| 2.6 | 4.51 ± 0.90 | 5.02 ± 0.97 | 3.48 ± 1.10 |
| 2.8 | 4.52 ± 0.92 | 4.95 ± 1.02 | 3.54 ± 1.22 |
| 3.0 | 4.45 ± 0.99 | 4.96 ± 1.09 | 3.66 ± 1.34 |
| 3.2 | 4.42 ± 1.02 | 5.00 ± 1.13 | 3.54 ± 1.45 |
| 3.4 | 4.38 ± 1.09 | 4.99 ± 1.21 | 3.49 ± 1.56 |
| 3.6 | 4.29 ± 1.15 | 4.99 ± 1.29 | 3.44 ± 1.69 |
| 3.8 | 4.27 ± 1.23 | 4.98 ± 1.36 | 3.44 ± 1.71 |
| 4.0 | 4.31 ± 1.29 | 5.05 ± 1.49 | 3.50 ± 1.73 |

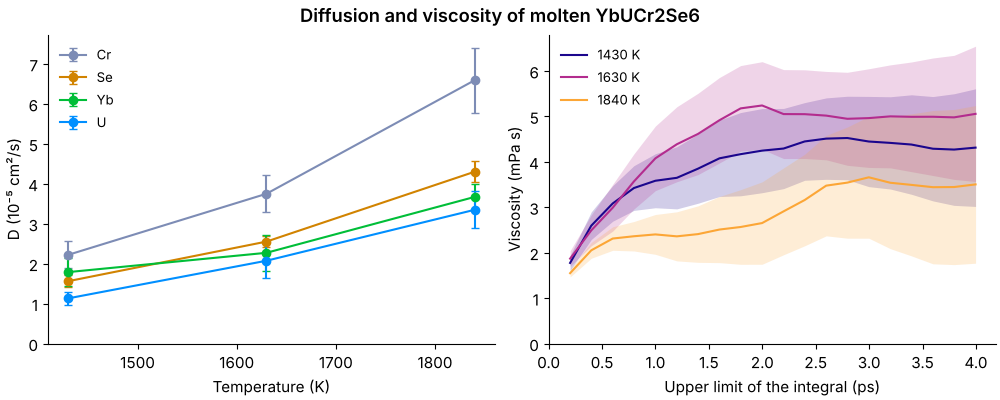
Each element's diffusion coefficient in molten YbUCr2Se6 against temperature (left), and the Green–Kubo integral of its shear stress with its standard error (right). Its noise grows with the limit, so a viscosity is read from the first stretch that rises by under 15%, if there is one, and leaves out any later drift.

Noise grows with the limit, so the value taken is the mean over the first stretch, from 0.6, 1, 1.4 or 2 ps to twice that, in which the integral rises by under 15%. Half that stretch's change is added to its error in quadrature. Failing such a stretch the last is used, and gives only a lower limit if the rise is larger than the error. At 1430 K it is 4.38 ± 1.02 mPa s, from 2 to 4 ps. At 1630 K it is 5.00 ± 0.98 mPa s, from 1.4 to 2.8 ps. At 1840 K it is 2.36 ± 0.39 mPa s, from 0.6 to 1.2 ps.
